# Local structure and the atoms' vibrations: TbPrHf2F14, polymorph S42

The nominal charges in TbPrHf2F14 are Tb +3, Pr +3, Hf +4 and F -1.

The phonons here are calculated in the learned interatomic potential that was used for the structure search.

Total scattering and X-ray absorption fine structure see distances between atoms, blurred by vibration. Neighbours tend to move together, so the blur is less than their separate motions would give. For two atoms joined by the unit vector d, the mean square relative displacement is σ² = d·U₁·d + d·U₂·d − 2⟨(d·u₁)(d·u₂)⟩, where U is an atom's own mean square displacement and the last term is summed over all the phonons with their phases.

## Polymorph S42

The phonons are the learned potential's, from a supercell of 2664 atoms and a mesh of 12×6×6 wave vectors. Distances are those of its static structure, with no thermal expansion.

### Near contacts

Each row is a set of contacts that symmetry makes equal, in the first shell of its two elements. Two elements are listed if their shortest distance is within 1.25 times the larger of their nearest-neighbour distances. A shell ends at the widest gap in their distances that begins within 1.35 times the shortest. σ² is in Å². The last column is the share of the two atoms' separate motion at 300 K that their moving together removes.

| Pair | Length (Å) | In the primitive cell | σ² at 20 K | σ² at 100 K | σ² at 200 K | σ² at 300 K | σ² at 450 K | σ² at 600 K | Correlation |
| --- | --- | --- | --- | --- | --- | --- | --- | --- | --- |
| F–F | 2.458 | 2 | 0.0047 | 0.0049 | 0.0059 | 0.0074 | 0.0100 | 0.0127 | 74% |
| F–F | 2.470 | 2 | 0.0047 | 0.0049 | 0.0059 | 0.0075 | 0.0101 | 0.0129 | 79% |
| F–F | 2.496 | 2 | 0.0049 | 0.0051 | 0.0062 | 0.0078 | 0.0105 | 0.0135 | 71% |
| F–F | 2.496 | 2 | 0.0048 | 0.0051 | 0.0063 | 0.0080 | 0.0109 | 0.0140 | 74% |
| F–F | 2.522 | 2 | 0.0053 | 0.0056 | 0.0070 | 0.0091 | 0.0125 | 0.0161 | 71% |
| F–F | 2.534 | 2 | 0.0054 | 0.0058 | 0.0073 | 0.0095 | 0.0131 | 0.0169 | 74% |
| F–F | 2.550 | 2 | 0.0055 | 0.0059 | 0.0076 | 0.0099 | 0.0137 | 0.0178 | 68% |
| F–F | 2.554 | 2 | 0.0056 | 0.0060 | 0.0077 | 0.0101 | 0.0140 | 0.0182 | 71% |
| F–F | 2.558 | 2 | 0.0056 | 0.0060 | 0.0077 | 0.0101 | 0.0140 | 0.0182 | 68% |
| F–F | 2.575 | 2 | 0.0055 | 0.0060 | 0.0077 | 0.0100 | 0.0139 | 0.0180 | 61% |
| F–F | 2.587 | 2 | 0.0053 | 0.0058 | 0.0074 | 0.0097 | 0.0134 | 0.0174 | 53% |
| F–F | 2.599 | 2 | 0.0058 | 0.0062 | 0.0081 | 0.0106 | 0.0149 | 0.0193 | 60% |
| F–F | 2.599 | 2 | 0.0058 | 0.0063 | 0.0082 | 0.0108 | 0.0151 | 0.0197 | 62% |
| F–F | 2.600 | 2 | 0.0059 | 0.0064 | 0.0083 | 0.0110 | 0.0154 | 0.0200 | 66% |
| F–F | 2.600 | 1 | 0.0070 | 0.0081 | 0.0114 | 0.0154 | 0.0220 | 0.0288 | 47% |
| F–F | 2.601 | 2 | 0.0057 | 0.0062 | 0.0081 | 0.0107 | 0.0149 | 0.0193 | 59% |
| F–F | 2.602 | 2 | 0.0054 | 0.0059 | 0.0077 | 0.0100 | 0.0139 | 0.0180 | 57% |
| F–F | 2.604 | 2 | 0.0055 | 0.0060 | 0.0079 | 0.0103 | 0.0143 | 0.0186 | 57% |
| F–F | 2.637 | 2 | 0.0056 | 0.0064 | 0.0085 | 0.0113 | 0.0159 | 0.0207 | 50% |
| F–F | 2.637 | 2 | 0.0055 | 0.0062 | 0.0083 | 0.0109 | 0.0153 | 0.0198 | 53% |
| F–F | 2.643 | 1 | 0.0073 | 0.0083 | 0.0118 | 0.0161 | 0.0230 | 0.0302 | 43% |
| F–F | 2.647 | 2 | 0.0056 | 0.0063 | 0.0084 | 0.0111 | 0.0156 | 0.0203 | 49% |
| F–F | 2.678 | 2 | 0.0066 | 0.0077 | 0.0109 | 0.0148 | 0.0211 | 0.0276 | 52% |
| F–F | 2.688 | 2 | 0.0075 | 0.0092 | 0.0136 | 0.0188 | 0.0271 | 0.0356 | 48% |
| F–F | 2.690 | 2 | 0.0062 | 0.0073 | 0.0103 | 0.0140 | 0.0199 | 0.0260 | 41% |
| F–F | 2.693 | 2 | 0.0070 | 0.0083 | 0.0120 | 0.0165 | 0.0236 | 0.0310 | 53% |
| F–F | 2.727 | 2 | 0.0078 | 0.0096 | 0.0143 | 0.0198 | 0.0286 | 0.0376 | 48% |
| F–F | 2.738 | 2 | 0.0070 | 0.0084 | 0.0122 | 0.0168 | 0.0241 | 0.0316 | 41% |
| F–F | 2.740 | 2 | 0.0074 | 0.0089 | 0.0131 | 0.0180 | 0.0258 | 0.0339 | 45% |
| F–F | 2.776 | 2 | 0.0062 | 0.0072 | 0.0100 | 0.0135 | 0.0192 | 0.0251 | 52% |
| F–F | 2.789 | 2 | 0.0074 | 0.0094 | 0.0142 | 0.0197 | 0.0285 | 0.0374 | 30% |
| F–F | 2.800 | 2 | 0.0069 | 0.0085 | 0.0125 | 0.0173 | 0.0248 | 0.0325 | 32% |
| F–F | 2.801 | 2 | 0.0063 | 0.0075 | 0.0106 | 0.0144 | 0.0206 | 0.0269 | 50% |
| F–F | 2.803 | 2 | 0.0076 | 0.0096 | 0.0144 | 0.0200 | 0.0289 | 0.0380 | 35% |
| F–F | 2.811 | 2 | 0.0076 | 0.0092 | 0.0134 | 0.0185 | 0.0266 | 0.0350 | 36% |
| F–F | 2.812 | 2 | 0.0068 | 0.0084 | 0.0123 | 0.0170 | 0.0244 | 0.0320 | 32% |
| F–F | 2.820 | 2 | 0.0075 | 0.0096 | 0.0147 | 0.0204 | 0.0295 | 0.0388 | 27% |
| F–F | 2.822 | 2 | 0.0071 | 0.0104 | 0.0164 | 0.0231 | 0.0336 | 0.0443 | 33% |
| F–F | 2.833 | 1 | 0.0091 | 0.0113 | 0.0173 | 0.0243 | 0.0354 | 0.0466 | 34% |
| F–F | 2.839 | 2 | 0.0058 | 0.0070 | 0.0098 | 0.0132 | 0.0187 | 0.0244 | 29% |
| F–F | 2.854 | 2 | 0.0065 | 0.0080 | 0.0117 | 0.0160 | 0.0230 | 0.0301 | 32% |
| F–F | 2.858 | 1 | 0.0096 | 0.0123 | 0.0193 | 0.0273 | 0.0399 | 0.0526 | 37% |
| F–F | 2.885 | 2 | 0.0075 | 0.0097 | 0.0147 | 0.0204 | 0.0295 | 0.0389 | 37% |
| F–F | 2.896 | 2 | 0.0094 | 0.0132 | 0.0212 | 0.0302 | 0.0442 | 0.0584 | 34% |
| F–F | 2.898 | 2 | 0.0062 | 0.0078 | 0.0116 | 0.0159 | 0.0228 | 0.0298 | 38% |
| F–F | 2.919 | 2 | 0.0066 | 0.0079 | 0.0112 | 0.0153 | 0.0218 | 0.0286 | 54% |
| F–F | 2.933 | 2 | 0.0069 | 0.0089 | 0.0133 | 0.0185 | 0.0266 | 0.0350 | 28% |
| F–F | 2.935 | 2 | 0.0079 | 0.0100 | 0.0152 | 0.0212 | 0.0306 | 0.0403 | 23% |
| F–F | 2.939 | 2 | 0.0070 | 0.0087 | 0.0129 | 0.0178 | 0.0256 | 0.0335 | 27% |
| F–F | 2.942 | 2 | 0.0081 | 0.0137 | 0.0229 | 0.0328 | 0.0480 | 0.0635 | 23% |
| F–F | 2.943 | 2 | 0.0076 | 0.0102 | 0.0158 | 0.0221 | 0.0320 | 0.0422 | 23% |
| F–F | 2.961 | 2 | 0.0074 | 0.0105 | 0.0165 | 0.0232 | 0.0336 | 0.0443 | 21% |
| F–F | 2.961 | 2 | 0.0065 | 0.0079 | 0.0115 | 0.0157 | 0.0224 | 0.0294 | 46% |
| F–F | 2.966 | 2 | 0.0063 | 0.0079 | 0.0116 | 0.0159 | 0.0228 | 0.0298 | 23% |
| F–F | 2.976 | 2 | 0.0059 | 0.0072 | 0.0103 | 0.0141 | 0.0200 | 0.0262 | 39% |
| F–F | 2.997 | 2 | 0.0080 | 0.0115 | 0.0183 | 0.0258 | 0.0376 | 0.0496 | 17% |
| F–F | 3.007 | 2 | 0.0100 | 0.0147 | 0.0241 | 0.0345 | 0.0506 | 0.0670 | 19% |
| F–F | 3.028 | 2 | 0.0070 | 0.0092 | 0.0141 | 0.0197 | 0.0284 | 0.0374 | 22% |
| F–F | 3.035 | 2 | 0.0084 | 0.0110 | 0.0170 | 0.0239 | 0.0347 | 0.0457 | 16% |
| F–F | 3.041 | 2 | 0.0073 | 0.0097 | 0.0149 | 0.0208 | 0.0300 | 0.0395 | 16% |
| F–F | 3.075 | 2 | 0.0086 | 0.0126 | 0.0204 | 0.0291 | 0.0425 | 0.0562 | 21% |
| F–F | 3.076 | 2 | 0.0101 | 0.0139 | 0.0226 | 0.0322 | 0.0472 | 0.0623 | 13% |
| F–F | 3.090 | 2 | 0.0095 | 0.0139 | 0.0227 | 0.0324 | 0.0474 | 0.0627 | 13% |
| F–F | 3.111 | 2 | 0.0079 | 0.0118 | 0.0189 | 0.0268 | 0.0391 | 0.0516 | 12% |
| F–F | 3.119 | 2 | 0.0104 | 0.0158 | 0.0264 | 0.0380 | 0.0558 | 0.0739 | 11% |
| F–F | 3.121 | 2 | 0.0107 | 0.0151 | 0.0248 | 0.0356 | 0.0522 | 0.0690 | 13% |
| F–F | 3.123 | 2 | 0.0091 | 0.0125 | 0.0200 | 0.0284 | 0.0414 | 0.0547 | 16% |
| F–F | 3.127 | 2 | 0.0078 | 0.0118 | 0.0190 | 0.0269 | 0.0393 | 0.0519 | 12% |
| F–F | 3.130 | 2 | 0.0099 | 0.0139 | 0.0227 | 0.0324 | 0.0474 | 0.0627 | 12% |
| F–F | 3.133 | 2 | 0.0077 | 0.0112 | 0.0179 | 0.0254 | 0.0369 | 0.0487 | 16% |
| F–F | 3.136 | 2 | 0.0082 | 0.0120 | 0.0192 | 0.0273 | 0.0398 | 0.0525 | 10% |
| F–F | 3.149 | 2 | 0.0100 | 0.0147 | 0.0243 | 0.0348 | 0.0511 | 0.0675 | 8% |
| F–F | 3.216 | 2 | 0.0083 | 0.0113 | 0.0177 | 0.0250 | 0.0364 | 0.0479 | 33% |
| F–F | 3.225 | 2 | 0.0060 | 0.0081 | 0.0123 | 0.0171 | 0.0245 | 0.0322 | 27% |
| F–F | 3.259 | 2 | 0.0094 | 0.0129 | 0.0206 | 0.0293 | 0.0428 | 0.0565 | 13% |
| Pr–F | 2.295 | 2 | 0.0025 | 0.0027 | 0.0034 | 0.0043 | 0.0059 | 0.0076 | 72% |
| Pr–F | 2.304 | 2 | 0.0026 | 0.0028 | 0.0035 | 0.0045 | 0.0062 | 0.0080 | 74% |
| Pr–F | 2.333 | 2 | 0.0029 | 0.0031 | 0.0039 | 0.0051 | 0.0070 | 0.0091 | 69% |
| Pr–F | 2.340 | 2 | 0.0030 | 0.0033 | 0.0043 | 0.0057 | 0.0079 | 0.0102 | 66% |
| Pr–F | 2.350 | 2 | 0.0031 | 0.0033 | 0.0042 | 0.0054 | 0.0075 | 0.0097 | 66% |
| Pr–F | 2.376 | 2 | 0.0034 | 0.0039 | 0.0054 | 0.0073 | 0.0103 | 0.0134 | 73% |
| Pr–F | 2.396 | 2 | 0.0033 | 0.0038 | 0.0052 | 0.0069 | 0.0097 | 0.0126 | 65% |
| Pr–F | 2.990 | 2 | 0.0084 | 0.0179 | 0.0328 | 0.0483 | 0.0718 | 0.0954 | −13% |
| Pr–F | 3.002 | 2 | 0.0069 | 0.0120 | 0.0209 | 0.0304 | 0.0450 | 0.0597 | −10% |
| Tb–F | 2.222 | 2 | 0.0024 | 0.0026 | 0.0032 | 0.0040 | 0.0055 | 0.0070 | 76% |
| Tb–F | 2.228 | 2 | 0.0024 | 0.0027 | 0.0033 | 0.0042 | 0.0057 | 0.0073 | 72% |
| Tb–F | 2.251 | 2 | 0.0028 | 0.0030 | 0.0038 | 0.0049 | 0.0068 | 0.0087 | 69% |
| Tb–F | 2.253 | 2 | 0.0028 | 0.0030 | 0.0038 | 0.0048 | 0.0066 | 0.0086 | 71% |
| Tb–F | 2.262 | 2 | 0.0029 | 0.0031 | 0.0038 | 0.0049 | 0.0067 | 0.0087 | 68% |
| Tb–F | 2.269 | 2 | 0.0030 | 0.0033 | 0.0043 | 0.0056 | 0.0078 | 0.0101 | 74% |
| Tb–F | 2.325 | 2 | 0.0033 | 0.0038 | 0.0051 | 0.0068 | 0.0096 | 0.0125 | 63% |
| Hf–F | 2.010 | 2 | 0.0020 | 0.0020 | 0.0022 | 0.0026 | 0.0034 | 0.0042 | 83% |
| Hf–F | 2.014 | 2 | 0.0020 | 0.0021 | 0.0023 | 0.0027 | 0.0035 | 0.0044 | 83% |
| Hf–F | 2.020 | 2 | 0.0020 | 0.0021 | 0.0023 | 0.0027 | 0.0035 | 0.0044 | 81% |
| Hf–F | 2.021 | 2 | 0.0021 | 0.0021 | 0.0023 | 0.0027 | 0.0035 | 0.0044 | 81% |
| Hf–F | 2.026 | 2 | 0.0020 | 0.0021 | 0.0023 | 0.0027 | 0.0035 | 0.0044 | 81% |
| Hf–F | 2.031 | 2 | 0.0021 | 0.0022 | 0.0024 | 0.0028 | 0.0037 | 0.0046 | 81% |
| Hf–F | 2.044 | 2 | 0.0023 | 0.0023 | 0.0026 | 0.0032 | 0.0042 | 0.0053 | 77% |
| Hf–F | 2.049 | 2 | 0.0023 | 0.0024 | 0.0027 | 0.0033 | 0.0043 | 0.0054 | 77% |
| Hf–F | 2.053 | 2 | 0.0023 | 0.0023 | 0.0027 | 0.0032 | 0.0042 | 0.0053 | 82% |
| Hf–F | 2.065 | 2 | 0.0024 | 0.0025 | 0.0028 | 0.0035 | 0.0046 | 0.0058 | 82% |
| Hf–F | 2.080 | 2 | 0.0024 | 0.0025 | 0.0029 | 0.0035 | 0.0047 | 0.0060 | 73% |
| Hf–F | 2.082 | 2 | 0.0025 | 0.0026 | 0.0031 | 0.0038 | 0.0051 | 0.0066 | 70% |
| Hf–F | 2.115 | 2 | 0.0027 | 0.0029 | 0.0035 | 0.0044 | 0.0061 | 0.0078 | 73% |
| Hf–F | 2.126 | 2 | 0.0028 | 0.0029 | 0.0035 | 0.0045 | 0.0061 | 0.0079 | 72% |

Where a shell is narrow, a measurement sees its thermal σ² and the static variance of its lengths added together. By kind, and split at any gap of over 0.2 Å, these are:

| Pair | Contacts in the primitive cell | Mean length (Å) | Static variance (Å²) | Thermal σ² at 20 K (Å²) | At 300 K | Range of lengths (Å) | Range of σ² at 300 K |
| --- | --- | --- | --- | --- | --- | --- | --- |
| F–F | 146 | 2.836 | 0.0469 | 0.0071 | 0.0189 | 2.458 to 3.259 | 0.0074 to 0.0380 |
| Pr–F from 2.29 Å | 14 | 2.342 | 0.0011 | 0.0030 | 0.0056 | 2.295 to 2.396 | 0.0043 to 0.0073 |
| Pr–F from 2.99 Å | 4 | 2.996 | 0.0000 | 0.0076 | 0.0393 | 2.990 to 3.002 | 0.0304 to 0.0483 |
| Tb–F | 14 | 2.259 | 0.0010 | 0.0028 | 0.0050 | 2.222 to 2.325 | 0.0040 to 0.0068 |
| Hf–F | 28 | 2.053 | 0.0013 | 0.0023 | 0.0033 | 2.010 to 2.126 | 0.0026 to 0.0045 |

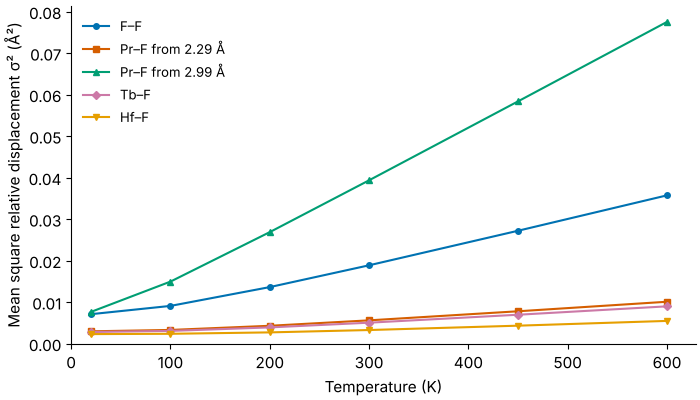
The mean σ² of each kind of near contact in S42. A stiff bond has a small value that rises slowly.

### Pair distribution

Every pair within 13.5 Å adds a Gaussian of variance σ² at its distance. With ρᵢⱼ(r) the pairs of two elements per Å and per atom, each counted from both of its atoms, ρ the atoms per Å³ and w an element's weight, G(r) = Σ wᵢ·wⱼ·ρᵢⱼ(r)/(⟨w⟩²·r) − 4πr·ρ. Here ρ = 1/13.261. For X-rays w is taken as the atomic number, and for neutrons it is the natural element's scattering length in pymatgen's table. At 300 K, in 1/Å²:

| r (Å) | X-rays | neutrons |
| --- | --- | --- |
| 1.20 | −1.14 | −1.14 |
| 1.30 | −1.23 | −1.23 |
| 1.40 | −1.33 | −1.33 |
| 1.50 | −1.42 | −1.42 |
| 1.60 | −1.52 | −1.52 |
| 1.70 | −1.61 | −1.61 |
| 1.80 | −1.71 | −1.71 |
| 1.90 | −1.46 | −1.49 |
| 2.00 | 3.24 | 2.83 |
| 2.10 | 2.43 | 2.08 |
| 2.20 | 0.74 | 0.52 |
| 2.30 | 1.31 | 0.86 |
| 2.40 | −0.40 | 0.12 |
| 2.50 | −1.50 | 0.78 |
| 2.60 | −1.68 | 1.41 |
| 2.70 | −1.76 | 1.15 |
| 2.80 | −1.80 | 0.95 |
| 2.90 | −1.81 | 0.85 |
| 3.00 | −1.89 | 0.42 |
| 3.10 | −2.03 | −0.25 |
| 3.20 | −2.16 | −0.86 |
| 3.30 | −2.31 | −1.37 |
| 3.40 | −2.51 | −1.79 |
| 3.50 | −2.64 | −2.01 |
| 3.60 | −2.53 | −1.88 |
| 3.70 | −1.72 | −1.62 |
| 3.80 | 1.13 | −1.04 |
| 3.90 | 3.10 | 0.18 |
| 4.00 | 2.05 | 1.00 |
| 4.10 | 5.77 | 1.50 |
| 4.20 | 10.37 | 1.83 |
| 4.30 | 5.08 | 0.73 |
| 4.40 | −0.36 | −0.18 |
| 4.50 | −1.28 | −0.29 |
| 4.60 | −0.80 | 0.00 |
| 4.70 | 1.36 | 0.88 |
| 4.80 | 3.33 | 1.79 |
| 4.90 | 3.24 | 1.80 |
| 5.00 | 0.67 | 0.78 |
| 5.10 | −1.91 | −0.41 |
| 5.20 | −3.17 | −1.15 |
| 5.30 | −3.63 | −1.27 |
| 5.40 | −3.53 | −0.87 |
| 5.50 | −2.73 | −0.33 |
| 5.60 | −1.16 | 0.08 |
| 5.70 | 0.59 | 0.32 |
| 5.80 | 1.22 | 0.33 |
| 5.90 | 0.33 | 0.03 |
| 6.00 | −0.59 | −0.19 |
| 6.10 | −1.21 | −0.22 |
| 6.20 | −1.29 | −0.33 |
| 6.30 | 0.36 | −0.13 |
| 6.40 | 2.21 | 0.12 |
| 6.50 | 1.41 | −0.18 |
| 6.60 | −0.45 | −0.36 |
| 6.70 | −0.53 | 0.17 |
| 6.80 | 0.44 | 0.66 |
| 6.90 | 0.30 | 0.52 |
| 7.00 | −1.31 | −0.13 |
| 7.10 | −2.82 | −0.81 |
| 7.20 | −3.51 | −1.18 |
| 7.30 | −3.65 | −1.18 |
| 7.40 | −3.08 | −0.88 |
| 7.50 | −1.50 | −0.32 |
| 7.60 | 0.01 | 0.32 |
| 7.70 | 0.91 | 0.77 |
| 7.80 | 2.56 | 0.96 |
| 7.90 | 5.17 | 0.94 |
| 8.00 | 7.58 | 0.93 |

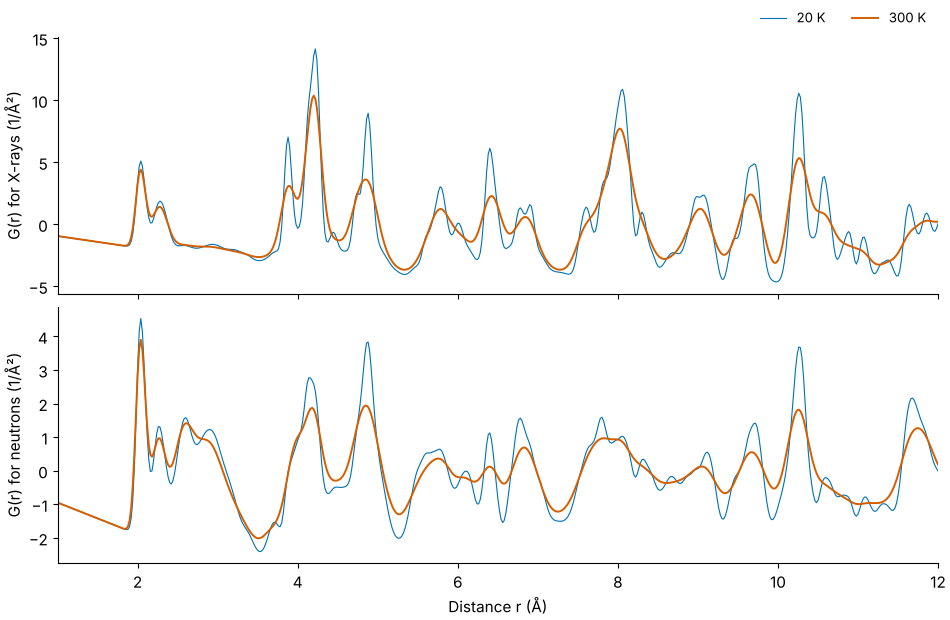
The reduced pair distribution function of S42 at 20 and 300 K, weighted for X-rays and for neutrons. The peaks' widths come from harmonic vibration alone, with no instrument's blur.

### Kinetic energies and isotopes

An atom's kinetic energy K is half of its share of every mode's energy, and its mean force constant is its mass times its mean square angular frequency. K exceeds the classical 3kT/2 by an amount that, when hot, goes as the force constant over the mass, so among one element's sites the stiffest draws the heavy isotopes most. Modes too soft to count elsewhere are given their classical energy here. For a nominal isotope one unit heavier than the element's mean mass m, whether or not it has one, ln β = (K/kT − 3/2)/(m + 1), to first order in the mass. For the first site below at 300 K that is (46.540/25.852 − 1.5)/(19.00 + 1) = 15.01×10⁻³. Between two phases at equilibrium the difference of their 1000 ln β is the vibrational part of the fractionation, per thousand. In the heaviest elements the nucleus's size matters more.

| Element | Atoms | Nearest neighbour (Å) | K at 20 K (meV) | K at 300 K | K at 600 K | Force constant (N/m) | 1000 ln β at 300 K | At 600 K |
| --- | --- | --- | --- | --- | --- | --- | --- | --- |
| F | 2 | 2.065 | 28.623 | 46.540 | 81.612 | 124 | 15.01 | 3.92 |
| F | 2 | 2.082 | 27.690 | 46.229 | 81.449 | 119 | 14.41 | 3.77 |
| F | 2 | 2.014 | 29.260 | 47.353 | 82.101 | 140 | 16.59 | 4.40 |
| F | 2 | 2.010 | 30.124 | 47.843 | 82.375 | 148 | 17.53 | 4.66 |
| F | 2 | 2.126 | 26.718 | 45.561 | 81.083 | 108 | 13.12 | 3.41 |
| F | 2 | 2.044 | 29.268 | 46.987 | 81.871 | 132 | 15.88 | 4.17 |
| F | 2 | 2.026 | 28.116 | 46.957 | 81.895 | 134 | 15.82 | 4.20 |
| F | 2 | 2.021 | 27.186 | 46.357 | 81.558 | 123 | 14.66 | 3.87 |
| F | 2 | 2.049 | 28.088 | 46.441 | 81.575 | 123 | 14.82 | 3.89 |
| F | 2 | 2.080 | 28.478 | 46.637 | 81.670 | 126 | 15.20 | 3.98 |
| F | 2 | 2.053 | 29.444 | 46.980 | 81.855 | 132 | 15.86 | 4.16 |
| F | 2 | 2.115 | 26.842 | 45.710 | 81.167 | 110 | 13.41 | 3.49 |
| F | 2 | 2.020 | 27.526 | 46.826 | 81.831 | 132 | 15.57 | 4.13 |
| F | 2 | 2.031 | 27.678 | 46.482 | 81.619 | 125 | 14.90 | 3.93 |
| Pr | 2 | 2.295 | 13.949 | 40.915 | 78.647 | 246 | 0.58 | 0.15 |
| Tb | 2 | 2.222 | 13.624 | 40.841 | 78.610 | 268 | 0.50 | 0.13 |
| Hf | 2 | 2.010 | 16.458 | 42.061 | 79.258 | 488 | 0.71 | 0.18 |
| Hf | 2 | 2.014 | 16.495 | 42.084 | 79.269 | 491 | 0.71 | 0.18 |

## Limits

As a test, six supercells were drawn from the harmonic phonons' own distribution of displacements, with zero-point motion. This is the rms force that the harmonic constants miss in them, as a share of the whole, at the first of 100, 300 and 600 K where it passes 40%. The test's supercell is smaller than the phonons', and has harmonic constants of its own. A large share need not shift an element's mean frequency much.

| T (K) | All atoms of S42 | F | Pr | Tb | Hf |
| --- | --- | --- | --- | --- | --- |
| 600 | 35% | 35% | 40% | 38% | 33% |

The motion is harmonic, so the peaks are symmetric. These values have no error bar of their own. For Pr in S42 40% of the rms force isn't harmonic at 600 K, so that element's motion is rough from there. No separate long-range electric term is added to the phonons, so the splitting of longitudinal from transverse optical modes is missing at Γ and rough near it. The F–F shell has no clear end, as the next distance after 3.259 Å is 3.327 Å. A shell ends at the widest gap in its distances that begins within 1.35 times the shortest. For loose contacts a small change of structure can move that end far, so their counts and means can't be compared between polymorphs. The F–F contacts stop at 3.259 Å, and the next is at 3.327 Å.
